# The vibrations of K2Na2Ca10Ag3HgCl28

The nominal charges in K2Na2Ca10Ag3HgCl28 are K +1, Na +1, Ca +2, Ag +1, Hg +1 and Cl -1. These are the harmonic vibrations of its low states, in a learned interatomic potential.

## S1, at 0.0 meV/atom

Harmonic phonons, in a supercell of 92 atoms: the mean frequency is 4.39 THz and the highest 9.43 THz.
This small supercell only interpolates most wave vectors, so imaginary modes in it are weak evidence of instability. They came out at q = (0, 0.5, 0.5), 1.29i THz (its cell is too large to follow); q = (0, 0.5, 0), 1.26i THz (its cell is too large to follow); q = (0.5, 0, 0), 0.71i THz (its cell is too large to follow); q = (0.5, 0, 0.5), 0.69i THz (its cell is too large to follow).
On the mesh, 1.0% of the modes came out below 0.3i THz. Imaginary modes count as real in what follows.
The zero-point energy is 27.3 meV/atom. The vibrational free energy is -40.5 meV/atom at 300 K and -382.5 at 900 K, with entropies of 4.72 and 7.95 k per atom.

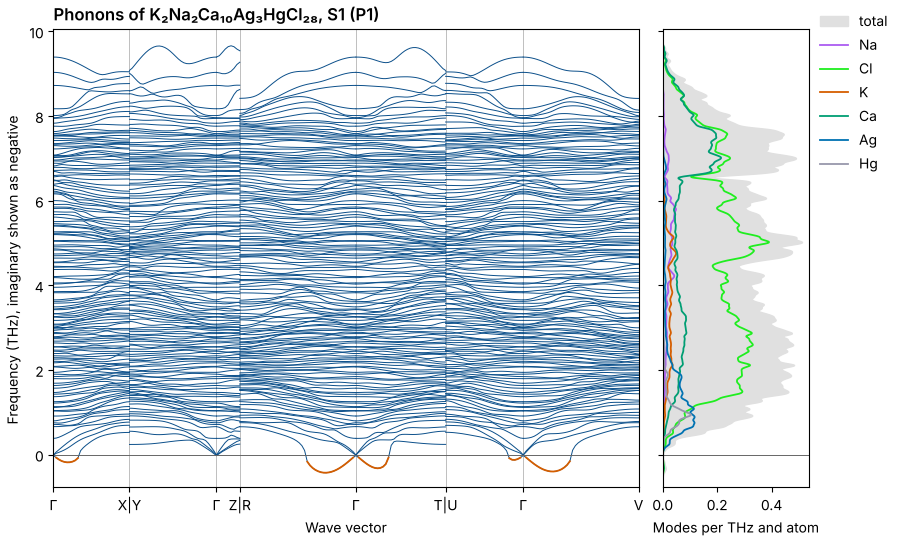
The phonon dispersion of S1, the lowest state, and its density of states by element, from finite displacements in a supercell of 736 atoms in the learned potential, with no splitting of longitudinal and transverse optical modes at Γ. A branch dips to 0.43i THz, but only where it is interpolated: at the wave vectors that the supercell holds, none is imaginary. The search's smaller supercell had given 1.29i THz at q = (0, 0.5, 0.5), which this one doesn't bear out. The top tenth of the frequency range, which ends near 9.6 THz, is 54% Ca and 45% Cl by kinetic energy, and the lowest 15% of the modes are 46% Cl and 28% Ag.

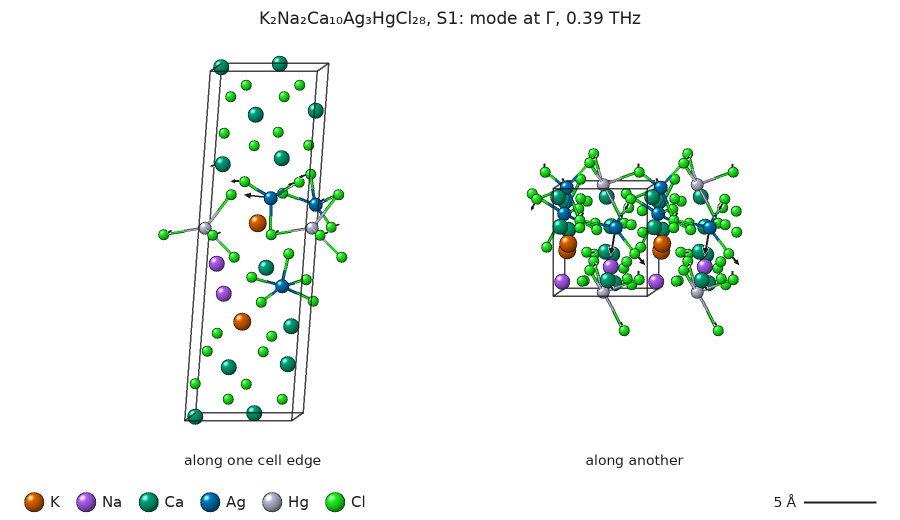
The lowest optical mode at Γ, in S1: 0.39 THz (13 cm⁻¹). By kinetic energy it is 73% Ag and 21% Cl. The arrows give the atoms' displacements, much enlarged and seen along two edges of the cell. Those under 15% of the largest are left out.

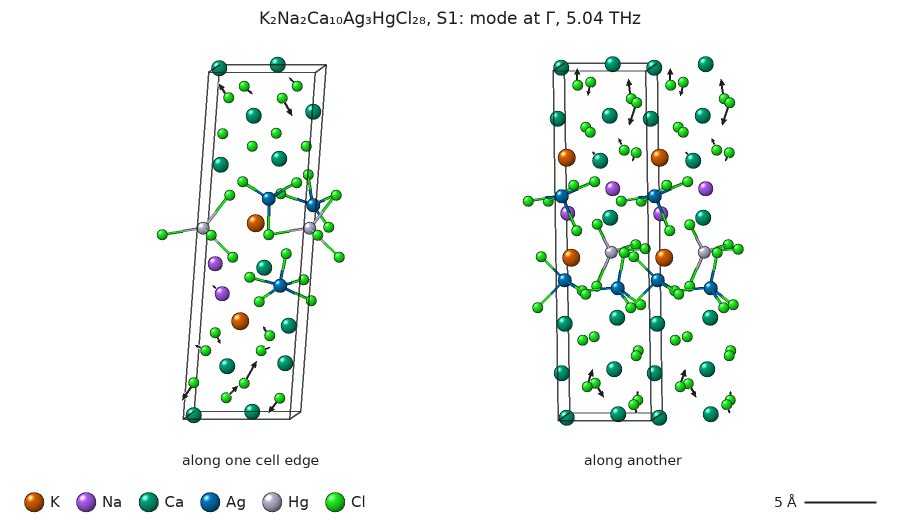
The mode at Γ in which Cl carries most of the motion, in S1: 5.04 THz (168 cm⁻¹). By kinetic energy it is 96% Cl. The arrows give the atoms' displacements, much enlarged and seen along two edges of the cell. Those under 15% of the largest are left out.

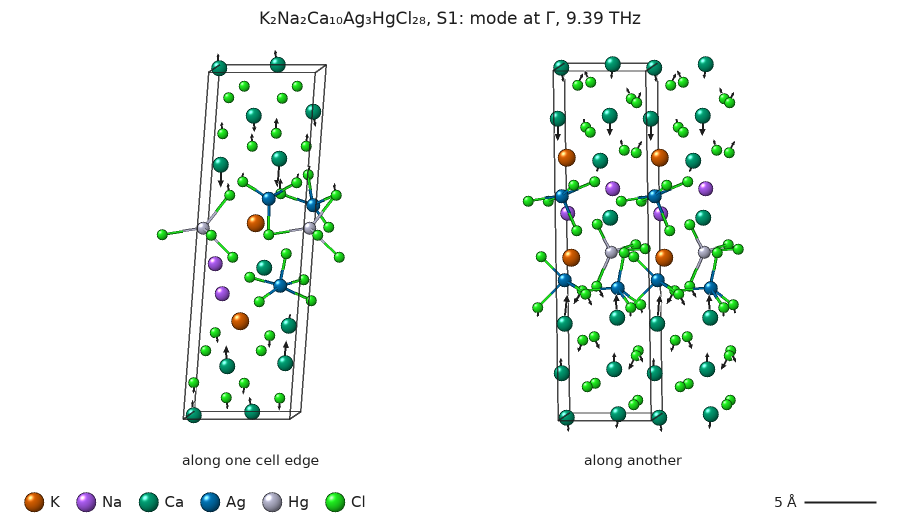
The highest mode at Γ, in S1: 9.39 THz (313 cm⁻¹). By kinetic energy it is 61% Ca and 39% Cl. The arrows give the atoms' displacements, much enlarged and seen along two edges of the cell. Those under 15% of the largest are left out.

## S4, at +1.2 meV/atom

Harmonic phonons, in a supercell of 46 atoms: the mean frequency is 4.39 THz and the highest 8.62 THz.
At the few wave vectors tested for instability, no mode lies below 0.3i THz.
The zero-point energy is 27.3 meV/atom. The vibrational free energy is -37.9 meV/atom at 300 K and -374.4 at 900 K, with entropies of 4.62 and 7.84 k per atom.

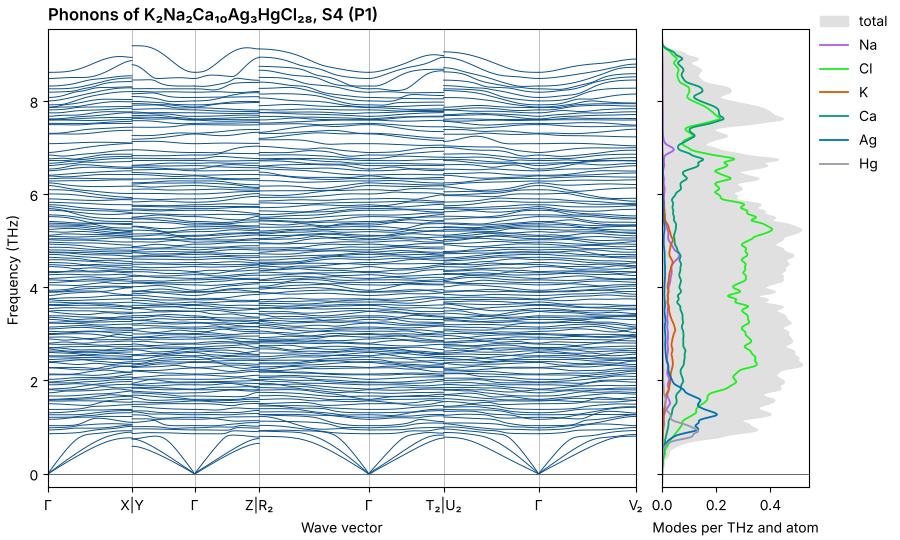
The phonon dispersion of S4, at +1.2 meV/atom, and its density of states by element, from finite displacements in a supercell of 368 atoms in the learned potential, with no splitting of longitudinal and transverse optical modes at Γ. No branch is imaginary. The top tenth of the frequency range, which ends near 9.2 THz, is 57% Ca and 42% Cl by kinetic energy, and the lowest 15% of the modes are 36% Cl and 33% Ag.

## S15, at +1.7 meV/atom

Harmonic phonons, in a supercell of 92 atoms: the mean frequency is 4.37 THz and the highest 9.52 THz.
This small supercell only interpolates most wave vectors, so imaginary modes in it are weak evidence of instability. They came out at q = (0, 0.5, 0.5), 0.96i THz (its cell is too large to follow); q = (0.5, 0, 0.5), 0.91i THz (its cell is too large to follow); q = (0, 0.5, 0), 0.90i THz (its cell is too large to follow); q = (0.5, 0, 0), 0.82i THz (its cell is too large to follow).
On the mesh, 1.1% of the modes came out below 0.3i THz. Imaginary modes count as real in what follows.
The zero-point energy is 27.2 meV/atom. The vibrational free energy is -41.3 meV/atom at 300 K and -384.8 at 900 K, with entropies of 4.75 and 7.98 k per atom.

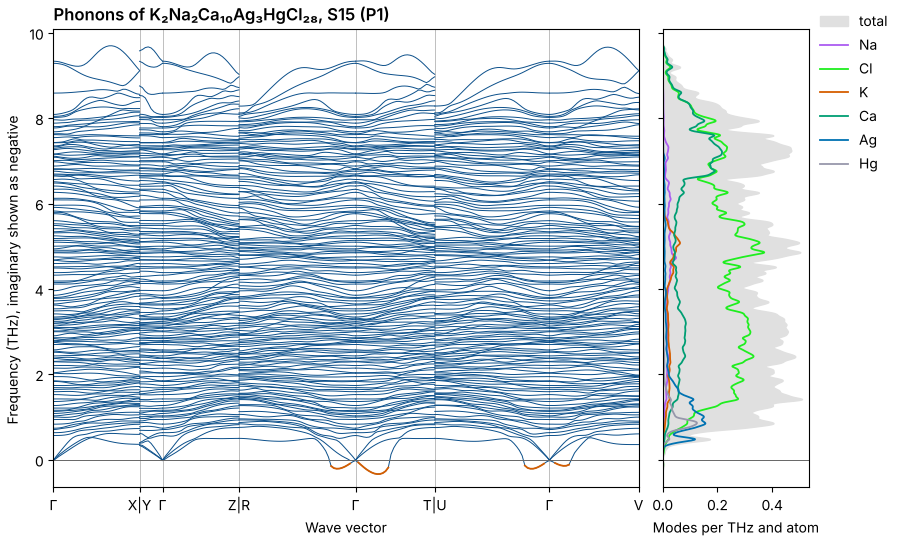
The phonon dispersion of S15, at +1.7 meV/atom, and its density of states by element, from finite displacements in a supercell of 1472 atoms in the learned potential, with no splitting of longitudinal and transverse optical modes at Γ. A branch dips to 0.34i THz, but only where it is interpolated: at the wave vectors that the supercell holds, none is imaginary. The search's smaller supercell had given 0.96i THz at q = (0, 0.5, 0.5), which this one doesn't bear out. The top tenth of the frequency range, which ends near 9.7 THz, is 54% Ca and 45% Cl by kinetic energy, and the lowest 15% of the modes are 42% Cl and 31% Ag.
